# Absorption with the atoms in motion: Sr6Ti3Ge2RuO18, polymorph F1

The nominal charges in Sr6Ti3Ge2RuO18 are Sr +2, Ti +4, Ge +4, Ru +4 and O -2.

## Absorption with the atoms in motion, of Sr6Ti3Ge2RuO18 in polymorph F1

Structure: F1-2 (Cc), 60 atoms, which stands for 48% of the polymorph's weight at 300 K; these results are for that ordering alone
Spins: parallel (Ru↑, Ru↑), held fully ordered at every temperature; U − J: Ru 1.7 eV, from the calculation of the Hubbard U

Displacing a supercell's atoms lets light drive transitions that the static crystal forbids, by momentum or by symmetry, and it shifts and smears the allowed ones. So the independent-particle spectrum of the main supercell of 60 atoms, from the calculation of the gap against temperature, is compared at rest and as displaced for 300 K. Each is VASP's, in r²SCAN+rVV10+U at the held density, on a 3×3×3 mesh of 14 distinct wave vectors, with Gaussians of 0.1 eV. It is used up to 4.98 eV, within which the empty bands cover every transition. The density comes from one wave vector and the mesh need not have the crystal's symmetry, so directions that should be alike can differ a little.

### At rest

The least gap on the mesh is 0.9756 eV. VASP printed these diagonal components:

```
  frequency dependent IMAGINARY DIELECTRIC FUNCTION (independent particle, no local field effects) density-density
     E(ev)      X         Y         Z
    0.500000    0.000000    0.000000    0.000000
    0.600000    0.000000    0.000000    0.000000
    0.700000    0.000000    0.000000    0.000000
    0.800000    0.000002    0.000019    0.000064
    0.900000    0.000190    0.001067    0.003570
    1.000000    0.003438    0.013289    0.039321
    1.100000    0.055184    0.224469    0.508048
    1.200000    0.520272    1.866549    4.161409
    1.300000    1.062541    2.589133    6.152689
    1.400000    0.421358    0.595507    1.618456
    1.500000    0.031543    0.028138    0.087329
    1.600000    0.000481    0.000471    0.001137
    1.700000    0.000002    0.000004    0.000005
    1.800000    0.000000    0.000000    0.000000
    1.900000    0.000000    0.000000    0.000001
    2.000000    0.000008    0.000003    0.000018
    2.100000    0.000119    0.000067    0.000261
    2.200000    0.001231    0.000729    0.001601
    2.300000    0.053589    0.014618    0.015306
    2.400000    0.728874    0.169197    0.148222
    2.500000    2.013526    0.496113    0.409915
    2.600000    2.451491    0.937850    0.748391
    2.700000    1.763823    1.053278    0.977421
    2.800000    1.264301    1.011327    0.997813
    2.900000    1.398217    1.305476    1.403178
    3.000000    1.624561    1.616756    1.718067
    3.100000    2.205976    2.286625    2.115400
    3.200000    2.356521    2.453055    2.450621
    3.300000    2.379464    3.141218    2.531971
    3.400000    2.641236    3.679953    2.513412
    3.500000    3.051338    3.510140    2.607066
    3.600000    2.980289    3.966857    2.773618
    3.700000    2.574023    3.419988    2.659943
    3.800000    2.214379    2.222377    2.238158
    3.900000    2.404671    1.760628    2.157474
    4.000000    2.469156    2.141805    2.299840
    4.100000    2.937532    3.050830    2.786902
    4.200000    3.850228    4.055018    3.709792
    4.300000    5.072337    4.703672    5.112284
    4.400000    6.012581    5.163115    5.506305
    4.500000    5.949886    5.934006    5.631152
    4.600000    5.520648    6.095424    5.715940
    4.700000    5.243127    5.606679    5.470653
    4.800000    5.070797    5.314180    5.594131
    4.900000    5.020373    5.253980    5.655693
```

### At 300 K, pattern 1, forward

The least gap on the mesh is 0.9317 eV. VASP printed these diagonal components:

```
  frequency dependent IMAGINARY DIELECTRIC FUNCTION (independent particle, no local field effects) density-density
     E(ev)      X         Y         Z
    0.500000    0.000000    0.000000    0.000000
    0.600000    0.000000    0.000000    0.000000
    0.700000    0.000000    0.000003    0.000009
    0.800000    0.000054    0.000471    0.001232
    0.900000    0.002043    0.011202    0.028554
    1.000000    0.038869    0.098469    0.283852
    1.100000    0.320482    0.599235    1.889397
    1.200000    0.581968    0.942546    2.986385
    1.300000    0.267201    0.450150    1.095014
    1.400000    0.102389    0.227602    0.364663
    1.500000    0.181622    0.326229    0.855076
    1.600000    0.355950    0.547637    1.781298
    1.700000    0.120092    0.192517    0.623661
    1.800000    0.005741    0.009741    0.030861
    1.900000    0.001742    0.000265    0.000608
    2.000000    0.048092    0.006841    0.013333
    2.100000    0.310027    0.056010    0.113373
    2.200000    1.132959    0.208671    0.416091
    2.300000    1.909124    0.457802    0.592553
    2.400000    1.695731    0.531245    0.491261
    2.500000    1.440717    0.605920    0.613540
    2.600000    1.357325    0.809435    0.835112
    2.700000    1.272290    0.763044    1.135265
    2.800000    1.212435    0.729398    1.374312
    2.900000    1.313969    1.168443    1.636389
    3.000000    1.488490    1.698308    1.798639
    3.100000    1.476719    2.077084    1.673655
    3.200000    1.847493    2.433265    1.843114
    3.300000    2.727102    2.405585    1.874003
    3.400000    3.233141    2.843475    2.056300
    3.500000    2.848452    3.234673    2.220639
    3.600000    2.616950    3.280661    2.360612
    3.700000    2.326253    3.100869    2.512254
    3.800000    2.408055    3.249824    2.703257
    3.900000    2.715031    3.373401    2.986303
    4.000000    3.027691    3.477308    3.336884
    4.100000    3.535870    3.614590    3.577092
    4.200000    4.142003    4.017979    3.808282
    4.300000    4.641368    4.569854    4.307727
    4.400000    4.860413    4.816889    4.782965
    4.500000    4.891545    4.943717    5.077652
    4.600000    4.837514    5.084728    5.285917
    4.700000    4.724425    4.963699    5.194060
    4.800000    4.615686    4.898803    5.106966
    4.900000    4.682111    4.718490    5.081748
```

### At 300 K, pattern 1, reversed

The least gap on the mesh is 0.8254 eV. VASP printed these diagonal components:

```
  frequency dependent IMAGINARY DIELECTRIC FUNCTION (independent particle, no local field effects) density-density
     E(ev)      X         Y         Z
    0.500000    0.000001    0.000001    0.000006
    0.600000    0.000406    0.000522    0.002409
    0.700000    0.022480    0.028958    0.142770
    0.800000    0.203959    0.311720    1.449998
    0.900000    0.419052    0.973632    3.324895
    1.000000    0.322086    0.969328    2.389038
    1.100000    0.132378    0.876131    0.858694
    1.200000    0.101142    1.084519    0.682784
    1.300000    0.096433    0.587543    0.755019
    1.400000    0.198427    0.521508    1.390003
    1.500000    0.175561    0.201324    0.897874
    1.600000    0.046459    0.025081    0.186504
    1.700000    0.005488    0.001774    0.015978
    1.800000    0.005719    0.003452    0.012987
    1.900000    0.014370    0.014333    0.028208
    2.000000    0.030766    0.045765    0.024281
    2.100000    0.074202    0.082112    0.045135
    2.200000    0.197097    0.288685    0.182377
    2.300000    0.547649    0.779192    0.557373
    2.400000    0.719442    0.664728    0.557823
    2.500000    1.293973    0.712497    0.677705
    2.600000    1.539391    0.993304    0.909998
    2.700000    1.446263    1.491049    1.123777
    2.800000    1.738283    1.696419    1.175752
    2.900000    2.028578    1.971047    1.285619
    3.000000    2.118839    2.202457    1.424012
    3.100000    2.355202    2.501351    1.877692
    3.200000    2.460472    2.964587    2.398570
    3.300000    2.410473    3.279688    2.578797
    3.400000    2.286963    2.957787    2.569304
    3.500000    2.301228    2.636229    2.538249
    3.600000    2.149631    2.370746    2.238952
    3.700000    2.385878    2.383867    2.235387
    3.800000    2.524713    2.753675    2.332464
    3.900000    2.612470    3.041546    2.552436
    4.000000    2.957875    3.078758    2.818488
    4.100000    3.318194    3.099204    3.103706
    4.200000    3.812768    3.570903    3.638509
    4.300000    4.311365    3.935433    3.846808
    4.400000    4.662090    4.261423    4.174102
    4.500000    5.012722    4.794259    4.710100
    4.600000    4.894834    5.127157    5.024823
    4.700000    4.717021    5.541090    5.402653
    4.800000    4.612995    5.690940    5.625960
    4.900000    4.760149    5.379313    5.424438
```

### At 300 K, pattern 2, forward

The least gap on the mesh is 1.1322 eV. VASP printed these diagonal components:

```
  frequency dependent IMAGINARY DIELECTRIC FUNCTION (independent particle, no local field effects) density-density
     E(ev)      X         Y         Z
    0.500000    0.000000    0.000000    0.000000
    0.600000    0.000000    0.000000    0.000000
    0.700000    0.000000    0.000000    0.000000
    0.800000    0.000000    0.000000    0.000000
    0.900000    0.000000    0.000001    0.000008
    1.000000    0.000134    0.000311    0.001705
    1.100000    0.007938    0.020830    0.076510
    1.200000    0.122978    0.412890    0.950233
    1.300000    0.549881    1.829060    3.502721
    1.400000    0.601909    1.450617    2.922752
    1.500000    0.166469    0.213402    0.589843
    1.600000    0.019845    0.026788    0.071122
    1.700000    0.005072    0.011322    0.017552
    1.800000    0.000700    0.001386    0.001735
    1.900000    0.000326    0.000196    0.000483
    2.000000    0.003689    0.003356    0.005911
    2.100000    0.019659    0.016265    0.032875
    2.200000    0.037446    0.031176    0.063311
    2.300000    0.094674    0.080456    0.093597
    2.400000    0.436573    0.243487    0.182863
    2.500000    1.194114    0.501668    0.369281
    2.600000    1.052942    0.629334    0.511740
    2.700000    0.805271    1.045895    0.835557
    2.800000    1.309691    1.603824    1.295263
    2.900000    2.001390    1.441636    1.268595
    3.000000    2.275386    1.770924    1.621016
    3.100000    2.001284    2.437689    2.236978
    3.200000    1.958787    2.626793    2.364488
    3.300000    2.225654    3.053386    2.479761
    3.400000    2.850979    3.524756    2.875106
    3.500000    2.952880    3.521865    2.958756
    3.600000    2.897570    3.645980    3.000480
    3.700000    3.133035    3.662451    3.241972
    3.800000    3.520357    3.501605    3.234366
    3.900000    3.587252    3.297082    2.985012
    4.000000    3.523722    3.567581    2.860040
    4.100000    3.829576    4.177423    3.143834
    4.200000    4.408261    4.199943    3.759328
    4.300000    4.554205    4.054980    4.090213
    4.400000    4.537130    4.291302    4.371065
    4.500000    4.354216    4.669567    4.651349
    4.600000    4.469252    4.915712    4.716883
    4.700000    4.769692    5.108304    4.790005
    4.800000    4.926236    5.048572    4.876906
    4.900000    4.969370    4.793903    4.987248
```

### At 300 K, pattern 2, reversed

The least gap on the mesh is 0.7510 eV. VASP printed these diagonal components:

```
  frequency dependent IMAGINARY DIELECTRIC FUNCTION (independent particle, no local field effects) density-density
     E(ev)      X         Y         Z
    0.500000    0.000000    0.000000    0.000001
    0.600000    0.000080    0.000046    0.000140
    0.700000    0.003160    0.003782    0.010119
    0.800000    0.039600    0.103400    0.232489
    0.900000    0.161274    0.634380    1.235921
    1.000000    0.166831    0.688280    1.200670
    1.100000    0.182687    0.319720    0.606434
    1.200000    0.364873    0.366954    0.978906
    1.300000    0.245160    0.182347    0.502529
    1.400000    0.075655    0.188300    0.174295
    1.500000    0.022474    0.108417    0.056157
    1.600000    0.008861    0.023153    0.011334
    1.700000    0.004768    0.005352    0.007255
    1.800000    0.000964    0.000767    0.002180
    1.900000    0.014255    0.006046    0.012584
    2.000000    0.146490    0.044870    0.100915
    2.100000    0.681993    0.185352    0.367813
    2.200000    1.167078    0.757199    0.843802
    2.300000    0.700505    1.081380    0.703060
    2.400000    0.753675    1.116818    0.567816
    2.500000    0.786432    1.160785    0.661254
    2.600000    0.954999    1.293719    1.045606
    2.700000    1.169533    1.374521    1.426636
    2.800000    1.193592    1.662310    1.659484
    2.900000    1.295285    1.882436    1.823357
    3.000000    1.391044    2.210869    1.953576
    3.100000    1.732116    2.398525    2.153426
    3.200000    2.093149    2.196533    2.139995
    3.300000    2.636242    2.165853    2.173264
    3.400000    2.893126    2.280009    2.208117
    3.500000    2.658507    2.159664    2.056088
    3.600000    2.820898    2.077514    1.876617
    3.700000    3.187252    2.157987    1.820754
    3.800000    3.276621    2.196205    1.961648
    3.900000    3.240354    2.250974    2.166762
    4.000000    3.354323    2.672827    2.673054
    4.100000    3.586167    3.234666    3.276900
    4.200000    3.754938    3.797630    3.800064
    4.300000    4.268231    4.378540    4.291748
    4.400000    4.983473    5.032419    4.870843
    4.500000    5.269045    5.381884    5.249332
    4.600000    5.188225    5.315507    5.318081
    4.700000    5.224500    5.311748    5.383864
    4.800000    5.242663    5.237995    5.198024
    4.900000    5.045773    5.134074    5.034948
```

### The onset and the weight

VASP's data file has the same curves more finely. Averaged over the three directions, over steps of 0.02 eV, and over each pair of arrangements, they are:

```
E (eV), at rest, pattern 1, pattern 2
0.56 0.0000 0.0001 0.0000
0.58 0.0000 0.0002 0.0000
0.60 0.0000 0.0006 0.0000
0.62 0.0000 0.0015 0.0001
0.64 0.0000 0.0037 0.0003
0.66 0.0000 0.0082 0.0006
0.68 0.0000 0.0170 0.0014
0.70 0.0000 0.0330 0.0029
0.72 0.0000 0.0597 0.0059
0.74 0.0000 0.1007 0.0115
0.76 0.0000 0.1590 0.0213
0.78 0.0000 0.2356 0.0377
0.80 0.0000 0.3286 0.0633
0.82 0.0001 0.4328 0.1004
0.84 0.0002 0.5404 0.1498
0.86 0.0004 0.6421 0.2099
0.88 0.0009 0.7285 0.2754
0.90 0.0017 0.7914 0.3378
0.92 0.0029 0.8248 0.3870
0.94 0.0050 0.8260 0.4139
0.96 0.0080 0.7969 0.4138
0.98 0.0123 0.7452 0.3876
1.00 0.0189 0.6841 0.3425
1.02 0.0298 0.6315 0.2896
1.04 0.0491 0.6056 0.2410
1.06 0.0851 0.6205 0.2068
1.08 0.1513 0.6814 0.1936
1.10 0.2672 0.7806 0.2038
1.12 0.4568 0.8988 0.2363
1.14 0.7430 1.0086 0.2882
1.16 1.1376 1.0825 0.3563
1.18 1.6308 1.1013 0.4382
1.20 2.1821 1.0600 0.5337
1.22 2.7218 0.9691 0.6431
1.24 3.1630 0.8498 0.7659
1.26 3.4249 0.7270 0.8970
1.28 3.4573 0.6211 1.0250
1.30 3.2559 0.5439 1.1328
1.32 2.8636 0.4972 1.2005
1.34 2.3546 0.4755 1.2120
1.36 1.8123 0.4692 1.1606
1.38 1.3073 0.4688 1.0516
1.40 0.8849 0.4671 0.9010
1.42 0.5627 0.4610 0.7306
1.44 0.3366 0.4509 0.5620
1.46 0.1895 0.4408 0.4115
1.48 0.1006 0.4358 0.2882
1.50 0.0504 0.4403 0.1945
1.52 0.0239 0.4553 0.1278
1.54 0.0108 0.4769 0.0831
1.56 0.0046 0.4966 0.0546
1.58 0.0019 0.5036 0.0374
1.60 0.0007 0.4888 0.0271
1.62 0.0003 0.4487 0.0209
1.64 0.0001 0.3862 0.0168
1.66 0.0000 0.3102 0.0137
1.68 0.0000 0.2317 0.0110
1.70 0.0000 0.1608 0.0086
1.72 0.0000 0.1037 0.0064
1.74 0.0000 0.0625 0.0045
1.76 0.0000 0.0355 0.0031
1.78 0.0000 0.0198 0.0020
1.80 0.0000 0.0117 0.0013
1.82 0.0000 0.0083 0.0010
1.84 0.0000 0.0074 0.0011
1.86 0.0000 0.0078 0.0017
1.88 0.0000 0.0087 0.0032
1.90 0.0000 0.0099 0.0058
1.92 0.0000 0.0115 0.0099
1.94 0.0000 0.0136 0.0161
1.96 0.0000 0.0167 0.0248
1.98 0.0000 0.0214 0.0363
2.00 0.0000 0.0284 0.0511
2.02 0.0000 0.0380 0.0702
2.04 0.0000 0.0508 0.0948
2.06 0.0000 0.0671 0.1267
2.08 0.0001 0.0878 0.1676
2.10 0.0002 0.1139 0.2178
2.12 0.0002 0.1477 0.2760
2.14 0.0004 0.1916 0.3379
2.16 0.0005 0.2486 0.3974
2.18 0.0008 0.3200 0.4474
2.20 0.0012 0.4049 0.4822
2.22 0.0020 0.4992 0.4989
2.24 0.0038 0.5955 0.4989
2.26 0.0074 0.6843 0.4873
2.28 0.0147 0.7565 0.4717
2.30 0.0285 0.8057 0.4595
2.32 0.0531 0.8296 0.4564
2.34 0.0935 0.8309 0.4650
2.36 0.1549 0.8165 0.4850
2.38 0.2406 0.7956 0.5144
2.40 0.3499 0.7774 0.5505
2.42 0.4776 0.7699 0.5914
2.44 0.6138 0.7779 0.6360
2.46 0.7469 0.8028 0.6833
2.48 0.8676 0.8422 0.7317
2.50 0.9723 0.8908 0.7786
2.52 1.0637 0.9416 0.8209
2.54 1.1479 0.9878 0.8557
2.56 1.2300 1.0252 0.8816
2.58 1.3092 1.0530 0.9000
2.60 1.3778 1.0740 0.9148
2.62 1.4237 1.0931 0.9316
2.64 1.4354 1.1150 0.9562
2.66 1.4083 1.1420 0.9933
2.68 1.3469 1.1730 1.0450
2.70 1.2647 1.2051 1.1102
2.72 1.1799 1.2345 1.1845
2.74 1.1109 1.2592 1.2620
2.76 1.0709 1.2796 1.3358
2.78 1.0657 1.2989 1.4005
2.80 1.0927 1.3216 1.4533
2.82 1.1433 1.3521 1.4945
2.84 1.2059 1.3931 1.5271
2.86 1.2688 1.4446 1.5560
2.88 1.3240 1.5042 1.5855
2.90 1.3685 1.5672 1.6192
2.92 1.4053 1.6284 1.6586
2.94 1.4427 1.6827 1.7041
2.96 1.4912 1.7272 1.7550
2.98 1.5604 1.7615 1.8108
3.00 1.6546 1.7883 1.8707
3.02 1.7699 1.8130 1.9337
3.04 1.8958 1.8419 1.9979
3.06 2.0174 1.8804 2.0597
3.08 2.1215 1.9314 2.1149
3.10 2.2012 1.9941 2.1592
3.12 2.2577 2.0647 2.1902
3.14 2.2990 2.1374 2.2084
3.16 2.3352 2.2067 2.2173
3.18 2.3744 2.2693 2.2225
3.20 2.4205 2.3242 2.2305
3.22 2.4725 2.3732 2.2471
3.24 2.5274 2.4186 2.2769
3.26 2.5819 2.4626 2.3221
3.28 2.6341 2.5054 2.3828
3.30 2.6842 2.5457 2.4562
3.32 2.7338 2.5813 2.5364
3.34 2.7847 2.6105 2.6158
3.36 2.8379 2.6326 2.6857
3.38 2.8922 2.6479 2.7387
3.40 2.9444 2.6575 2.7707
3.42 2.9896 2.6624 2.7818
3.44 3.0230 2.6627 2.7759
3.46 3.0426 2.6578 2.7590
3.48 3.0512 2.6468 2.7380
3.50 3.0566 2.6295 2.7183
3.52 3.0692 2.6066 2.7037
3.54 3.0971 2.5799 2.6961
3.56 3.1414 2.5520 2.6964
3.58 3.1939 2.5257 2.7046
3.60 3.2385 2.5033 2.7203
3.62 3.2561 2.4865 2.7425
3.64 3.2310 2.4765 2.7701
3.66 3.1563 2.4736 2.8014
3.68 3.0360 2.4784 2.8346
3.70 2.8838 2.4913 2.8671
3.72 2.7185 2.5124 2.8965
3.74 2.5589 2.5416 2.9206
3.76 2.4194 2.5776 2.9376
3.78 2.3082 2.6185 2.9467
3.80 2.2266 2.6620 2.9481
3.82 2.1713 2.7061 2.9430
3.84 2.1366 2.7495 2.9342
3.86 2.1167 2.7923 2.9251
3.88 2.1078 2.8356 2.9197
3.90 2.1082 2.8803 2.9219
3.92 2.1184 2.9272 2.9345
3.94 2.1405 2.9756 2.9593
3.96 2.1773 3.0241 2.9969
3.98 2.2315 3.0711 3.0471
4.00 2.3048 3.1161 3.1093
4.02 2.3975 3.1597 3.1822
4.04 2.5081 3.2044 3.2643
4.06 2.6344 3.2532 3.3533
4.08 2.7741 3.3095 3.4467
4.10 2.9258 3.3755 3.5413
4.12 3.0891 3.4520 3.6344
4.14 3.2645 3.5383 3.7234
4.16 3.4532 3.6324 3.8065
4.18 3.6560 3.7313 3.8830
4.20 3.8724 3.8316 3.9530
4.22 4.0992 3.9303 4.0177
4.24 4.3305 4.0247 4.0793
4.26 4.5575 4.1130 4.1406
4.28 4.7704 4.1942 4.2045
4.30 4.9611 4.2684 4.2734
4.32 5.1250 4.3367 4.3484
4.34 5.2624 4.4010 4.4292
4.36 5.3774 4.4637 4.5138
4.38 5.4751 4.5273 4.5989
4.40 5.5600 4.5931 4.6806
4.42 5.6348 4.6611 4.7545
4.44 5.7003 4.7293 4.8176
4.46 5.7563 4.7947 4.8676
4.48 5.8024 4.8539 4.9042
4.50 5.8376 4.9044 4.9286
4.52 5.8602 4.9454 4.9436
4.54 5.8675 4.9777 4.9530
4.56 5.8568 5.0033 4.9612
4.58 5.8262 5.0243 4.9719
4.60 5.7763 5.0423 4.9876
4.62 5.7111 5.0578 5.0088
4.64 5.6374 5.0706 5.0335
4.66 5.5634 5.0802 5.0588
4.68 5.4963 5.0866 5.0810
4.70 5.4410 5.0904 5.0976
4.72 5.3986 5.0925 5.1073
4.74 5.3678 5.0938 5.1102
4.76 5.3467 5.0946 5.1073
4.78 5.3333 5.0942 5.0996
4.80 5.3267 5.0917 5.0882
4.82 5.3262 5.0854 5.0738
4.84 5.3292 5.0743 5.0569
4.86 5.3315 5.0577 5.0380
4.88 5.3268 5.0354 5.0171
4.90 5.3089 5.0073 4.9941
4.92 5.2740 4.9737 4.9686
4.94 5.2222 4.9346 4.9402
```

Each is summed from zero, a row standing for 0.01 eV on either side, and the table gives the photon energy by which the area reaches each value. Areas are used since the mesh leaves spikes in the curve itself.

| Area under ε₂ from zero (eV) | Reached at rest by (eV) | At 300 K, pattern 1 (eV) | At 300 K, pattern 2 (eV) | Shift (meV) |
| --- | --- | --- | --- | --- |
| 0.01 | 1.100 | 0.780 | 0.860 | −280 ± 40 |
| 0.03 | 1.141 | 0.834 | 0.925 | −262 ± 46 |
| 0.1 | 1.194 | 0.932 | 1.160 | −148 ± 114 |
| 0.3 | 1.264 | 1.183 | 1.385 | +20 ± 101 |
| 1 | 2.695 | 2.659 | 2.864 | +66 ± 103 |
| 3 | 3.610 | 3.633 | 3.709 | +61 ± 38 |

The area in each window, in eV, shows how the motion changes the absorption there.

| Window (eV) | At rest | At 300 K |
| --- | --- | --- |
| 0.5 to 1.0 | 0.0008 | 0.1061 ± 0.0463 |
| 1.0 to 1.5 | 0.6640 | 0.3215 ± 0.0167 |
| 1.5 to 2.0 | 0.0014 | 0.0517 ± 0.0389 |
| 2.0 to 2.5 | 0.0829 | 0.2328 ± 0.0215 |
| 2.5 to 3.0 | 0.6410 | 0.6469 ± 0.0052 |
| 3.0 to 3.5 | 1.2650 | 1.1845 ± 0.0098 |
| 3.5 to 4.0 | 1.3105 | 1.3860 ± 0.0476 |
| 4.0 to 4.5 | 2.1412 | 2.0283 ± 0.0205 |

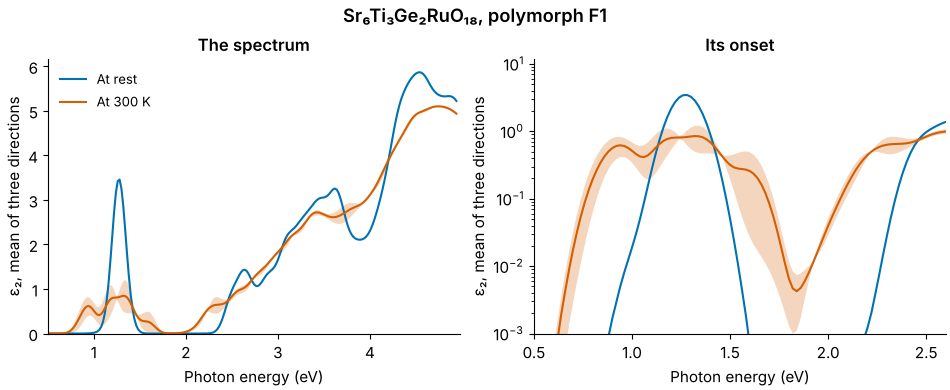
The imaginary part of the permittivity in a supercell of 60 atoms, at rest and displaced as at 300 K, on a linear and a logarithmic scale. The shading spans the two pairs of arrangements. Both curves have the same Gaussian smearing of 0.1 eV.

### Limits

The mesh's least gap at rest is 0.98 eV, against 0.97 eV at the wave vectors where the gap's shift is followed. A mesh this coarse can leave false peaks in either curve, and no finer one was tried.

The smallest areas can follow the smearing's tail and each arrangement's outermost levels, whose least gaps on the mesh are 0.93, 0.83, 1.13 and 0.75 eV. Those depend on the supercell's size, so these shifts aren't the gap's.

Electrons and holes don't interact, the gap is that of r²SCAN+rVV10+U, and spin–orbit coupling, thermal expansion and polar waves longer than the supercell are left out.

The bars are half the difference between two pairs of arrangements, and at least one in the last digit. They cover sampling alone, and two pairs can agree by chance.

The displacements are those of PET-MAD's harmonic phonons, and DFT's restoring work on them is 1.08 times the harmonic one.

### Wall time and hardware

VASP, r²SCAN+rVV10+U with spin, self-consistent density and optical spectrum of a supercell of 60 atoms: a median of 45 min of wall time each (27 to 63 over 5 runs, to the nearest minute), on 60 virtual x86-64 CPUs of shared hosts, with one rank on each or on every other one
